# Photoelasticity: Ce3Tl2Zn2O9, polymorph S1

The nominal charges in Ce3Tl2Zn2O9 are Ce +4, Tl +1, Zn +2 and O -2.

The modes are from r²SCAN+rVV10, and the response to a field from r²SCAN, in our DFT code.

A strain changes the refractive indices. The photoelastic tensor p is the slope of the inverse of ε∞ against the strain.

The relaxed cell was strained in each of the six ways, in both senses, with the atoms held at their fractional places. The stress in GPa, positive in tension, and the forces in eV/Å are from r²SCAN+rVV10 on a mesh of 5×5×2 k-points. ε∞ is from r²SCAN on a mesh of 4×4×2. That was only the starting mesh: at a gap of 0.91 eV our DFT code was left to choose the final one, which needn't settle ε∞ itself, and a finer start needn't end on a finer mesh. Shears are engineering strains, and tensors are listed as xx, yy, zz, yz, xz and xy. Our DFT code returned:

```
strain xx +1%
stress 2.1094 1.1647 0.8287 -0.0145 -0.0239 0.0153
ε∞ 6.729197 6.895339 6.468315 -0.026712 -0.150957 -0.019919
O1 -0.05246 0.01967 0.00176
O2 0.06001 -0.00759 0.05481
O3 -0.01819 -0.00368 0.01973
O4 -0.01840 0.03500 0.01833
O5 0.07850 -0.04846 0.01035
O6 -0.03594 0.01664 -0.08884
O7 -0.01962 0.01646 0.00866
O8 0.00871 0.01925 0.03951
O9 -0.00549 -0.00098 -0.02024
O10 -0.00431 -0.00175 -0.05024
O11 0.01176 -0.00535 0.01393
O12 -0.01193 0.00902 -0.02340
O13 -0.01648 0.02980 -0.04461
O14 0.00401 -0.01540 -0.03796
O15 -0.00075 0.00701 0.01342
O16 0.00024 0.01491 -0.00929
O17 0.00421 0.00104 0.04594
O18 0.06412 0.06290 0.03716
O19 -0.01183 -0.03166 0.00412
O20 -0.08966 0.02348 0.00583
O21 0.02121 -0.00182 0.04272
O22 -0.00475 -0.00083 0.06709
O23 -0.07458 -0.00743 -0.02372
O24 0.05023 -0.02907 -0.02581
O25 0.02318 0.04020 0.03235
O26 0.01546 -0.02805 -0.03731
O27 0.00719 -0.00414 -0.00708
O28 0.00915 0.00783 -0.00905
O29 0.00516 0.01813 0.00311
O30 -0.00067 -0.01919 0.02662
O31 -0.00081 -0.00620 0.01422
O32 -0.00498 0.00147 -0.00026
O33 -0.00219 -0.00906 0.02742
O34 0.00548 -0.00543 -0.00140
O35 -0.00814 -0.01749 -0.06229
O36 0.03777 0.02605 0.00049
Zn1 0.05247 -0.05141 0.07171
Zn2 -0.03648 -0.00792 0.04910
Zn3 0.04998 -0.00344 -0.01954
Zn4 0.00003 -0.00042 -0.07064
Zn5 -0.00418 0.05629 -0.00491
Zn6 -0.00359 -0.00898 0.04804
Zn7 -0.02718 0.02155 -0.04929
Zn8 -0.04509 -0.06914 -0.02005
Ce1 0.02452 0.00013 -0.02538
Ce2 0.04304 0.00268 0.01344
Ce3 0.09856 -0.00365 0.03495
Ce4 0.02721 0.01217 0.00906
Ce5 -0.07446 0.02077 -0.05017
Ce6 0.01241 -0.00457 0.05575
Ce7 -0.03772 0.00121 0.01674
Ce8 -0.03746 -0.00133 -0.01608
Ce9 -0.02844 0.01613 -0.00457
Ce10 -0.00855 -0.01117 0.00257
Ce11 -0.00933 -0.02507 0.03055
Ce12 -0.04235 0.01555 -0.03699
Tl1 0.05409 -0.00467 -0.04673
Tl2 -0.07687 -0.03784 -0.03339
Tl3 -0.01497 0.01104 -0.04000
Tl4 -0.09919 -0.00125 -0.01068
Tl5 0.02289 0.03459 -0.00483
Tl6 0.01109 0.01120 0.03818
Tl7 0.02745 -0.03502 0.01268
Tl8 0.09691 -0.04266 0.00448

strain xx -1%
stress -2.2925 -1.2161 -0.8981 0.0161 0.0274 -0.0142
ε∞ 6.768898 6.852151 6.476950 -0.034518 -0.154783 -0.030792
O1 0.05629 -0.01921 -0.00410
O2 -0.06353 0.00877 -0.06192
O3 0.02043 0.00277 -0.02077
O4 0.01841 -0.03568 -0.02149
O5 -0.08323 0.05716 -0.01418
O6 0.03748 -0.01820 0.10118
O7 0.02076 -0.01689 -0.00961
O8 -0.00819 -0.02130 -0.04813
O9 0.00552 0.00060 0.02945
O10 0.00533 0.00246 0.06149
O11 -0.01231 0.00535 -0.01917
O12 0.01155 -0.00947 0.03257
O13 0.01742 -0.03040 0.05183
O14 -0.00506 0.01601 0.04800
O15 0.00119 -0.00711 -0.01850
O16 -0.00032 -0.01535 0.00511
O17 -0.00385 -0.00084 -0.05564
O18 -0.06554 -0.07235 -0.04356
O19 0.01355 0.03499 -0.00750
O20 0.09918 -0.02736 -0.01100
O21 -0.02077 0.00063 -0.05003
O22 0.00383 0.00071 -0.07454
O23 0.08279 0.00928 0.02885
O24 -0.05779 0.02952 0.03068
O25 -0.02854 -0.04613 -0.03350
O26 -0.01494 0.02913 0.04513
O27 -0.00758 0.00471 0.01363
O28 -0.01062 -0.00853 0.01647
O29 -0.00510 -0.01774 0.00432
O30 0.00145 0.01952 -0.02172
O31 0.00095 0.00667 -0.01816
O32 0.00494 -0.00153 -0.00305
O33 0.00187 0.00921 -0.03567
O34 -0.00508 0.00547 -0.00299
O35 0.00867 0.01772 0.07138
O36 -0.03847 -0.02547 -0.00207
Zn1 -0.06181 0.05440 -0.07986
Zn2 0.04647 0.00877 -0.05257
Zn3 -0.05926 0.00350 0.02411
Zn4 -0.00053 0.00773 0.08255
Zn5 0.00686 -0.06180 0.00648
Zn6 0.00122 0.00660 -0.06116
Zn7 0.03129 -0.02736 0.05448
Zn8 0.05065 0.07857 0.02439
Ce1 -0.02608 -0.00010 0.02468
Ce2 -0.04574 -0.00274 -0.01744
Ce3 -0.10599 0.00352 -0.03896
Ce4 -0.03236 -0.01135 -0.00732
Ce5 0.08012 -0.02240 0.05456
Ce6 -0.01181 0.00549 -0.06132
Ce7 0.04080 -0.00182 -0.02094
Ce8 0.03962 0.00200 0.01410
Ce9 0.02936 -0.01578 0.00467
Ce10 0.00875 0.01233 -0.00645
Ce11 0.00919 0.02220 -0.03725
Ce12 0.04837 -0.01800 0.03557
Tl1 -0.05882 0.00412 0.04941
Tl2 0.07962 0.04072 0.03641
Tl3 0.01821 -0.01087 0.04450
Tl4 0.10766 0.00002 0.01436
Tl5 -0.02818 -0.03590 0.00801
Tl6 -0.00865 -0.01649 -0.04167
Tl7 -0.03441 0.04180 -0.01313
Tl8 -0.10518 0.04582 -0.00287

strain yy +1%
stress 1.1604 2.1032 0.8194 -0.0139 -0.0425 0.0235
ε∞ 6.768058 6.833928 6.463743 -0.035151 -0.148573 -0.023590
O1 -0.05808 0.06085 0.02907
O2 -0.00853 0.03234 -0.04788
O3 -0.00898 -0.01206 -0.00377
O4 0.02005 -0.04092 -0.06590
O5 0.05122 0.01887 0.02585
O6 0.03953 -0.00021 0.02375
O7 0.01487 0.01324 -0.00311
O8 -0.04055 -0.00076 -0.04830
O9 0.01562 -0.00131 -0.00114
O10 0.02093 -0.00267 -0.01059
O11 0.02057 -0.01143 0.00686
O12 -0.00827 -0.00856 -0.00082
O13 0.02923 0.07756 0.00357
O14 -0.00054 -0.00888 0.00788
O15 0.00384 -0.00528 -0.00535
O16 -0.00385 -0.00562 -0.04413
O17 -0.01850 0.00328 0.02391
O18 0.02018 -0.01589 -0.00293
O19 -0.02822 -0.01292 -0.00814
O20 0.00875 -0.01838 -0.03469
O21 -0.00521 -0.06636 -0.02027
O22 -0.02911 0.05568 -0.01981
O23 -0.00292 0.00505 0.03938
O24 0.00553 -0.00215 0.06416
O25 -0.05604 0.09538 0.01686
O26 -0.01210 -0.01090 0.07460
O27 -0.01336 0.00170 0.01750
O28 -0.01414 0.00392 -0.00559
O29 0.00532 0.00987 0.01370
O30 0.00244 -0.00511 0.03781
O31 -0.01250 -0.00976 -0.02563
O32 0.00915 0.00966 -0.02214
O33 -0.00174 0.00640 -0.00120
O34 0.00525 0.01031 -0.00376
O35 0.02677 -0.06090 0.02615
O36 -0.04046 -0.13933 0.04334
Zn1 -0.05852 0.04105 0.06337
Zn2 -0.01775 -0.00223 0.05111
Zn3 0.00423 0.00654 -0.06299
Zn4 0.00886 0.04316 -0.05479
Zn5 0.05266 -0.00298 -0.00700
Zn6 -0.01270 -0.04047 0.04183
Zn7 0.04263 -0.02137 -0.09191
Zn8 0.05646 0.04250 -0.01563
Ce1 0.00118 -0.02814 0.03645
Ce2 0.00270 0.03120 0.01342
Ce3 0.02163 -0.02845 -0.00160
Ce4 -0.01785 0.05374 0.00849
Ce5 -0.01767 -0.00302 0.04321
Ce6 -0.00142 0.00610 0.02336
Ce7 -0.00111 0.01833 -0.01550
Ce8 -0.00280 -0.02201 -0.00931
Ce9 -0.00391 0.09564 0.00982
Ce10 -0.00606 0.00721 -0.00642
Ce11 -0.00396 -0.07056 -0.05961
Ce12 0.01420 -0.05988 -0.03541
Tl1 0.03276 -0.00872 -0.02800
Tl2 -0.02898 -0.04808 -0.01259
Tl3 -0.01206 0.01635 -0.03592
Tl4 -0.03064 0.01846 0.00238
Tl5 0.01216 0.08538 0.00005
Tl6 0.00827 0.00730 0.03939
Tl7 -0.00002 -0.08381 0.02737
Tl8 0.02159 -0.01790 -0.00294

strain yy -1%
stress -1.2205 -2.2823 -0.8869 0.0187 0.0468 -0.0237
ε∞ 6.730168 6.914329 6.481421 -0.025723 -0.157301 -0.026749
O1 0.06434 -0.06343 -0.03195
O2 0.01136 -0.03391 0.05605
O3 0.00869 0.01238 0.00311
O4 -0.02402 0.04160 0.07812
O5 -0.05434 -0.01983 -0.02751
O6 -0.03930 0.00016 -0.02943
O7 -0.01487 -0.01491 0.00351
O8 0.04335 0.00149 0.05580
O9 -0.01674 0.00174 -0.00258
O10 -0.02140 0.00252 0.00657
O11 -0.02088 0.01248 0.00073
O12 0.00865 0.00863 -0.00262
O13 -0.03315 -0.08705 -0.00828
O14 0.00046 0.00953 -0.01115
O15 -0.00417 0.00604 0.01284
O16 0.00451 0.00635 0.05521
O17 0.01903 -0.00245 -0.01905
O18 -0.02012 0.01782 0.00033
O19 0.03044 0.01489 0.00509
O20 -0.00939 0.01867 0.04068
O21 0.00759 0.07519 0.02555
O22 0.03013 -0.06353 0.02741
O23 0.00072 -0.00450 -0.04694
O24 -0.00646 0.00066 -0.07422
O25 0.06096 -0.10445 -0.02053
O26 0.01499 0.01237 -0.08486
O27 0.01376 -0.00243 -0.02404
O28 0.01396 -0.00345 0.00139
O29 -0.00596 -0.00972 -0.01951
O30 -0.00248 0.00572 -0.04715
O31 0.01296 0.00950 0.03531
O32 -0.00961 -0.01082 0.03145
O33 0.00251 -0.00686 0.00653
O34 -0.00586 -0.01135 0.01086
O35 -0.02955 0.06757 -0.03157
O36 0.04515 0.15710 -0.04948
Zn1 0.06730 -0.05282 -0.07171
Zn2 0.01327 0.00134 -0.05967
Zn3 -0.00162 -0.00557 0.07359
Zn4 -0.00839 -0.05060 0.06168
Zn5 -0.05914 0.00738 0.00890
Zn6 0.01347 0.05318 -0.04919
Zn7 -0.04920 0.02527 0.09857
Zn8 -0.06762 -0.05203 0.02248
Ce1 -0.00088 0.03004 -0.04191
Ce2 -0.00287 -0.03316 -0.01745
Ce3 -0.01879 0.03024 0.00249
Ce4 0.02076 -0.05896 -0.00645
Ce5 0.01500 0.00366 -0.04950
Ce6 0.00471 -0.00702 -0.02627
Ce7 0.00146 -0.02007 0.01329
Ce8 0.00267 0.02405 0.00689
Ce9 0.00287 -0.10644 -0.01354
Ce10 0.00581 -0.00792 0.00300
Ce11 0.00463 0.07478 0.06324
Ce12 -0.01741 0.06746 0.03387
Tl1 -0.03292 0.00954 0.03004
Tl2 0.03131 0.05167 0.01453
Tl3 0.01549 -0.01617 0.04064
Tl4 0.03374 -0.02301 0.00242
Tl5 -0.01555 -0.08954 0.00472
Tl6 -0.00564 -0.01249 -0.04306
Tl7 -0.00324 0.09526 -0.02994
Tl8 -0.02456 0.01826 0.00261

strain zz +1%
stress 0.8293 0.8239 2.3621 -0.0220 -0.0380 0.0275
ε∞ 6.743830 6.860743 6.485085 -0.028354 -0.154517 -0.026255
O1 0.03627 0.03320 -0.14578
O2 0.01500 0.01389 -0.06388
O3 0.02510 0.02830 0.06835
O4 -0.01065 -0.01001 0.05968
O5 -0.06901 0.02291 0.09985
O6 -0.01507 -0.00832 0.05786
O7 -0.06135 -0.04391 0.01011
O8 0.00139 -0.00675 -0.05152
O9 -0.01129 -0.00382 0.00079
O10 -0.01177 0.00546 0.02382
O11 0.00179 -0.00331 0.00791
O12 0.00898 -0.00647 -0.02140
O13 0.00862 0.00627 -0.10093
O14 0.00734 -0.00210 -0.01032
O15 -0.00481 -0.00889 0.00895
O16 0.00638 -0.00999 0.03187
O17 0.00594 -0.00537 -0.01526
O18 -0.02643 -0.02851 -0.14508
O19 0.06050 0.05845 -0.05688
O20 -0.02061 -0.00089 -0.09384
O21 0.02030 0.00058 0.10145
O22 -0.00238 0.01527 0.10238
O23 0.00243 0.02030 0.09169
O24 0.01232 0.00033 0.10648
O25 0.01980 -0.05078 0.10979
O26 0.00523 -0.00732 -0.06084
O27 0.01709 0.00701 -0.00460
O28 0.01344 -0.01218 -0.00109
O29 -0.00441 -0.00006 0.01228
O30 -0.01000 0.00201 -0.01196
O31 -0.00050 0.01068 -0.00530
O32 -0.00278 0.00798 -0.01566
O33 0.00546 0.01334 -0.00120
O34 -0.01295 0.01129 0.00662
O35 -0.00395 -0.01529 -0.08174
O36 0.08391 0.03450 -0.07629
Zn1 -0.02254 -0.02137 -0.03696
Zn2 0.05762 -0.03090 -0.03989
Zn3 0.02447 0.03803 0.05641
Zn4 -0.02689 -0.01720 0.07575
Zn5 0.03784 0.02280 0.07606
Zn6 -0.03887 0.04674 -0.03738
Zn7 -0.06792 -0.05669 0.04502
Zn8 0.02495 0.01396 0.02241
Ce1 0.01926 -0.00492 0.00131
Ce2 0.01011 0.00703 0.02368
Ce3 0.02506 -0.00085 0.05025
Ce4 -0.04049 -0.00802 0.07383
Ce5 -0.02645 -0.02022 -0.04308
Ce6 -0.00666 -0.01342 0.07262
Ce7 -0.00782 0.01123 -0.00236
Ce8 -0.01533 -0.00879 -0.02754
Ce9 -0.00290 0.02486 0.01982
Ce10 0.00665 0.02894 -0.03614
Ce11 -0.01982 -0.02563 -0.05733
Ce12 0.03517 0.02000 -0.08224
Tl1 0.03985 -0.01438 -0.08002
Tl2 -0.05880 -0.02941 -0.05512
Tl3 -0.04473 -0.01868 -0.10621
Tl4 -0.04440 0.00488 -0.02665
Tl5 0.00551 0.02719 0.03483
Tl6 0.01284 0.00203 0.10040
Tl7 0.00286 -0.03302 0.00463
Tl8 0.03193 -0.01188 0.03756

strain zz -1%
stress -0.8968 -0.8815 -2.4857 0.0243 0.0394 -0.0292
ε∞ 6.755798 6.888330 6.462409 -0.033070 -0.151312 -0.023811
O1 -0.04058 -0.03770 0.15977
O2 -0.01318 -0.01419 0.06626
O3 -0.02665 -0.03098 -0.07506
O4 0.01135 0.01042 -0.06386
O5 0.07978 -0.02220 -0.10637
O6 0.01700 0.00954 -0.06334
O7 0.07174 0.05119 -0.00668
O8 0.00031 0.00763 0.05475
O9 0.01095 0.00392 -0.00111
O10 0.01229 -0.00548 -0.02690
O11 -0.00149 0.00264 -0.00698
O12 -0.01001 0.00682 0.02325
O13 -0.00993 -0.00419 0.10553
O14 -0.00743 0.00220 0.01190
O15 0.00493 0.00929 -0.00848
O16 -0.00627 0.01025 -0.03517
O17 -0.00638 0.00609 0.02128
O18 0.03155 0.03139 0.16058
O19 -0.06857 -0.06589 0.05900
O20 0.01919 -0.00019 0.09697
O21 -0.02030 -0.00202 -0.10622
O22 0.00198 -0.01560 -0.10429
O23 -0.00499 -0.02142 -0.09595
O24 -0.01261 -0.00171 -0.11107
O25 -0.02245 0.05627 -0.11559
O26 -0.00419 0.00752 0.06592
O27 -0.01789 -0.00701 0.00819
O28 -0.01465 0.01304 0.00166
O29 0.00460 0.00109 -0.01180
O30 0.01104 -0.00258 0.01894
O31 0.00046 -0.01134 0.00740
O32 0.00284 -0.00787 0.01650
O33 -0.00515 -0.01409 0.00458
O34 0.01399 -0.01191 -0.00604
O35 0.00400 0.01352 0.08582
O36 -0.09536 -0.03763 0.08324
Zn1 0.02641 0.02216 0.05414
Zn2 -0.06645 0.03480 0.05146
Zn3 -0.02857 -0.04433 -0.07277
Zn4 0.03220 0.02322 -0.09454
Zn5 -0.04299 -0.02494 -0.08833
Zn6 0.04250 -0.05312 0.04448
Zn7 0.07516 0.06171 -0.05779
Zn8 -0.02927 -0.01385 -0.03129
Ce1 -0.02011 0.00502 -0.00423
Ce2 -0.01019 -0.00719 -0.02740
Ce3 -0.02555 0.00101 -0.05380
Ce4 0.04397 0.00986 -0.08310
Ce5 0.02888 0.02052 0.04410
Ce6 0.00918 0.01429 -0.07921
Ce7 0.00829 -0.01255 -0.00114
Ce8 0.01523 0.00977 0.02502
Ce9 0.00191 -0.02833 -0.02132
Ce10 -0.00673 -0.02961 0.03617
Ce11 0.02022 0.02674 0.05730
Ce12 -0.03894 -0.02143 0.08756
Tl1 -0.04175 0.01505 0.08241
Tl2 0.06359 0.03245 0.06196
Tl3 0.05041 0.02249 0.11791
Tl4 0.04775 -0.00754 0.03605
Tl5 -0.00938 -0.02792 -0.03778
Tl6 -0.01079 -0.00700 -0.10427
Tl7 -0.00733 0.03835 -0.00473
Tl8 -0.03748 0.01151 -0.04345

strain yz +2%
stress -0.0708 -0.0882 -0.1026 0.9530 0.0451 -0.0553
ε∞ 6.734617 6.856577 6.459997 -0.101366 -0.160832 -0.020977
O1 -0.04424 -0.00294 0.09485
O2 -0.00799 -0.04717 0.00363
O3 -0.00232 -0.00199 0.03820
O4 0.03664 -0.20735 -0.03929
O5 -0.06175 0.05873 0.01310
O6 0.00258 0.03476 -0.02345
O7 -0.00730 -0.04331 -0.07994
O8 -0.00252 -0.06345 0.01026
O9 0.01505 0.01391 0.00659
O10 -0.00332 0.00489 -0.00814
O11 0.00049 -0.00694 0.01088
O12 -0.00348 0.01812 -0.02039
O13 0.00189 0.06247 0.02464
O14 0.00194 0.03822 0.00820
O15 -0.00104 -0.01578 -0.01073
O16 0.00913 -0.06922 -0.01142
O17 0.00726 0.02051 -0.00155
O18 0.01601 -0.03533 -0.01015
O19 0.03479 0.03102 0.04758
O20 -0.00253 -0.09886 0.01776
O21 -0.03054 -0.09673 -0.04422
O22 0.02351 -0.09975 0.04006
O23 0.01257 0.03396 0.02463
O24 -0.01547 0.13133 0.01321
O25 -0.07129 0.14080 -0.09953
O26 -0.03574 0.21583 0.01223
O27 -0.00156 0.03701 -0.00180
O28 -0.01407 -0.00160 -0.01173
O29 -0.00150 0.02591 -0.01082
O30 -0.00411 0.04180 0.00500
O31 -0.01231 -0.03985 0.00492
O32 0.01186 -0.02462 -0.00494
O33 0.00153 -0.02707 0.01650
O34 0.00346 -0.00586 0.01688
O35 -0.00628 0.10802 -0.01434
O36 0.01737 0.04854 0.05238
Zn1 0.01438 0.16711 -0.00250
Zn2 0.02610 0.14763 -0.03536
Zn3 0.01691 -0.11619 0.03889
Zn4 -0.01844 -0.05144 -0.02594
Zn5 0.08163 -0.06678 0.01094
Zn6 0.03198 -0.02163 0.07060
Zn7 0.02074 -0.14633 -0.09881
Zn8 -0.01826 -0.06546 -0.00299
Ce1 -0.01080 0.02334 -0.00841
Ce2 -0.01103 -0.00748 0.01885
Ce3 -0.00728 -0.00603 0.01672
Ce4 0.02918 -0.02376 -0.03064
Ce5 0.00023 0.04110 -0.01846
Ce6 -0.00359 0.05794 -0.02826
Ce7 0.00729 0.00095 0.02645
Ce8 0.01536 -0.00978 -0.00980
Ce9 -0.01500 0.07189 0.02398
Ce10 0.01467 -0.07167 0.03335
Ce11 0.00374 -0.08711 -0.02267
Ce12 -0.04795 -0.01602 0.05483
Tl1 0.00890 -0.00768 -0.01869
Tl2 -0.02146 -0.02422 -0.04743
Tl3 0.00112 -0.01621 -0.03095
Tl4 -0.01574 -0.00006 0.00636
Tl5 0.00389 0.01286 0.02953
Tl6 0.03371 0.00749 0.00800
Tl7 -0.01647 0.03223 -0.00511
Tl8 0.00948 -0.00263 -0.02137

strain yz -2%
stress -0.0096 -0.0232 -0.0098 -0.9497 -0.0378 0.0533
ε∞ 6.757574 6.884678 6.479667 0.040665 -0.144586 -0.029285
O1 0.04629 0.00277 -0.09551
O2 0.01073 0.04028 0.00444
O3 0.00187 0.00043 -0.03469
O4 -0.03994 0.21195 0.04690
O5 0.06318 -0.05622 -0.01909
O6 -0.00235 -0.03198 0.01440
O7 0.01195 0.04562 0.07697
O8 0.00620 0.06681 -0.00070
O9 -0.01632 -0.01417 -0.00877
O10 0.00275 -0.00423 0.00550
O11 -0.00062 0.00872 -0.00487
O12 0.00409 -0.01798 0.01847
O13 -0.00376 -0.06773 -0.02547
O14 -0.00247 -0.03547 -0.01114
O15 0.00032 0.01540 0.01709
O16 -0.00859 0.06777 0.02093
O17 -0.00683 -0.02016 0.00483
O18 -0.01130 0.03432 0.01229
O19 -0.03890 -0.03383 -0.04823
O20 -0.00160 0.09743 -0.00727
O21 0.03256 0.10347 0.04622
O22 -0.02226 0.09333 -0.03304
O23 -0.01626 -0.03721 -0.03432
O24 0.01683 -0.13147 -0.02713
O25 0.06786 -0.14086 0.08488
O26 0.04174 -0.21835 -0.02232
O27 0.00122 -0.03677 -0.00290
O28 0.01382 0.00008 0.00882
O29 0.00065 -0.02587 0.00715
O30 0.00499 -0.04013 -0.01153
O31 0.01322 0.04210 0.00307
O32 -0.01213 0.02383 0.01333
O33 -0.00112 0.02761 -0.01292
O34 -0.00384 0.00620 -0.01099
O35 0.00285 -0.10674 0.00926
O36 -0.02091 -0.04291 -0.05391
Zn1 -0.00967 -0.17498 -0.00092
Zn2 -0.02903 -0.14596 0.02906
Zn3 -0.01691 0.11483 -0.03417
Zn4 0.01889 0.04560 0.03213
Zn5 -0.08569 0.06736 -0.01356
Zn6 -0.02830 0.02002 -0.06631
Zn7 -0.02333 0.15440 0.10244
Zn8 0.01358 0.06163 0.00321
Ce1 0.00905 -0.02370 0.00651
Ce2 0.01004 0.00659 -0.02455
Ce3 0.00896 0.00655 -0.02129
Ce4 -0.02315 0.01736 0.03233
Ce5 -0.00137 -0.03954 0.02073
Ce6 0.00605 -0.05601 0.01459
Ce7 -0.00603 -0.00313 -0.03203
Ce8 -0.01435 0.01022 0.00953
Ce9 0.01490 -0.08490 -0.03621
Ce10 -0.01521 0.07119 -0.02611
Ce11 -0.00270 0.09568 0.03047
Ce12 0.04179 0.02660 -0.05624
Tl1 -0.01083 0.01065 0.02717
Tl2 0.02256 0.02640 0.05111
Tl3 0.00543 0.01918 0.04017
Tl4 0.01696 -0.00283 -0.00113
Tl5 -0.00539 -0.00799 -0.02667
Tl6 -0.03023 -0.01361 -0.01736
Tl7 0.01288 -0.02860 0.00600
Tl8 -0.01283 0.00091 0.02139

strain xz +2%
stress -0.1126 -0.1265 -0.1381 0.0434 0.9712 -0.0138
ε∞ 6.727365 6.862572 6.443729 -0.041461 -0.220535 -0.025466
O1 -0.00912 -0.03039 0.03869
O2 0.14409 -0.02875 0.03453
O3 0.03065 -0.00867 0.03407
O4 0.04330 -0.00481 -0.02525
O5 0.12948 -0.06482 -0.13851
O6 -0.25057 0.02933 -0.05426
O7 -0.01245 -0.00137 -0.11381
O8 0.15607 0.02654 0.01678
O9 -0.03261 -0.00138 -0.01008
O10 -0.07407 0.00836 -0.01177
O11 0.03151 -0.00257 -0.00273
O12 -0.02617 0.00915 0.01441
O13 -0.09707 0.01281 0.03918
O14 -0.06435 -0.00675 0.00706
O15 0.02280 0.01191 0.00677
O16 0.00452 0.00041 -0.00426
O17 0.05007 -0.00829 0.01565
O18 0.03779 0.01070 -0.02251
O19 0.03888 0.03209 0.04896
O20 0.09787 -0.03266 -0.04665
O21 0.05337 0.02521 0.03601
O22 0.12380 -0.02322 0.01311
O23 -0.10117 -0.02649 -0.04731
O24 -0.10564 0.02139 0.03692
O25 0.05508 -0.06451 0.01472
O26 -0.03720 -0.01010 -0.00986
O27 -0.03148 0.00443 0.02263
O28 -0.01042 0.00329 0.02288
O29 -0.01304 0.00387 -0.00583
O30 0.01989 0.00283 -0.00347
O31 0.04132 0.00414 0.01171
O32 0.01895 -0.00443 -0.00957
O33 0.05419 -0.00509 -0.00075
O34 -0.00158 -0.01203 -0.00910
O35 -0.07515 -0.01258 0.03184
O36 -0.03121 0.00632 0.18138
Zn1 0.16880 0.01212 0.01289
Zn2 -0.00757 0.03992 0.07197
Zn3 -0.00385 0.01297 0.04340
Zn4 -0.19228 -0.01480 -0.04605
Zn5 -0.05705 0.07663 0.02828
Zn6 0.14216 0.02979 -0.04534
Zn7 -0.07846 0.01563 -0.09955
Zn8 -0.03269 -0.00282 0.01616
Ce1 -0.02259 0.00682 0.03032
Ce2 0.02141 -0.01196 0.01576
Ce3 0.09191 -0.01447 0.02695
Ce4 -0.02659 0.01768 -0.07848
Ce5 -0.08382 0.03291 -0.05605
Ce6 0.10833 -0.00260 -0.02264
Ce7 -0.00598 -0.00411 -0.01748
Ce8 -0.00290 0.01078 -0.02235
Ce9 -0.03370 -0.01172 0.01244
Ce10 -0.03965 -0.02205 0.00354
Ce11 0.01149 0.01716 -0.04686
Ce12 -0.03282 -0.04544 0.07333
Tl1 -0.05594 0.00630 0.06132
Tl2 -0.04808 -0.01452 -0.08000
Tl3 -0.02131 -0.00458 -0.03831
Tl4 -0.01072 -0.01932 -0.02786
Tl5 -0.00476 -0.00103 0.00296
Tl6 0.01315 0.02366 0.01346
Tl7 0.00160 -0.01070 -0.01007
Tl8 0.02155 0.01385 0.06667

strain xz -2%
stress -0.0100 0.0518 0.0171 -0.0395 -0.9670 0.0127
ε∞ 6.763381 6.877635 6.494997 -0.019865 -0.083955 -0.024656
O1 0.00895 0.03178 -0.03937
O2 -0.14474 0.03174 -0.04541
O3 -0.03122 0.01038 -0.03375
O4 -0.03839 0.00329 0.01679
O5 -0.12161 0.06485 0.12420
O6 0.25690 -0.03142 0.06287
O7 0.02139 0.00655 0.10832
O8 -0.16015 -0.03054 -0.02371
O9 0.03037 0.00095 0.01780
O10 0.07207 -0.00791 0.02100
O11 -0.03250 0.00351 -0.00077
O12 0.02825 -0.00941 -0.00606
O13 0.09526 -0.01021 -0.02797
O14 0.06352 0.00811 0.00201
O15 -0.02396 -0.01190 -0.01033
O16 -0.00388 -0.00078 0.00134
O17 -0.04980 0.00846 -0.02281
O18 -0.03549 -0.01509 0.01908
O19 -0.04317 -0.03619 -0.04511
O20 -0.08874 0.02855 0.04303
O21 -0.05856 -0.02824 -0.04675
O22 -0.12202 0.02500 -0.02319
O23 0.10742 0.02872 0.04970
O24 0.09938 -0.02091 -0.03172
O25 -0.05706 0.06303 -0.01850
O26 0.03217 0.01115 0.01937
O27 0.03168 -0.00412 -0.01761
O28 0.01114 -0.00396 -0.01659
O29 0.01134 -0.00347 0.01075
O30 -0.01964 -0.00194 0.00590
O31 -0.04076 -0.00339 -0.01465
O32 -0.01849 0.00372 0.00775
O33 -0.05376 0.00464 -0.00505
O34 0.00022 0.01182 0.00631
O35 0.07590 0.00959 -0.02203
O36 0.02070 -0.01208 -0.18017
Zn1 -0.17702 -0.01165 -0.01849
Zn2 0.00336 -0.03566 -0.06224
Zn3 -0.00184 -0.01264 -0.03794
Zn4 0.19441 0.02004 0.05488
Zn5 0.05594 -0.08058 -0.03342
Zn6 -0.14182 -0.03052 0.03369
Zn7 0.08875 -0.01541 0.09590
Zn8 0.03114 0.00541 -0.01455
Ce1 0.02085 -0.00615 -0.03416
Ce2 -0.02243 0.01105 -0.02257
Ce3 -0.10111 0.01496 -0.03972
Ce4 0.02306 -0.01326 0.07991
Ce5 0.09487 -0.03404 0.06377
Ce6 -0.10518 0.00303 0.00672
Ce7 0.00743 0.00222 0.01641
Ce8 0.00465 -0.00906 0.02177
Ce9 0.03371 0.01161 -0.01294
Ce10 0.04099 0.02071 0.00177
Ce11 -0.00810 -0.01928 0.05074
Ce12 0.03826 0.03910 -0.07139
Tl1 0.04876 -0.00701 -0.05088
Tl2 0.05472 0.01921 0.09209
Tl3 0.02587 0.00832 0.04523
Tl4 0.01162 0.01676 0.03698
Tl5 -0.00004 0.00279 0.00098
Tl6 -0.01163 -0.02834 -0.02365
Tl7 -0.00492 0.01717 0.00876
Tl8 -0.02710 -0.01308 -0.07224

strain xy +2%
stress 0.0055 0.0247 0.0382 -0.0524 -0.0113 1.5994
ε∞ 6.761392 6.877969 6.470690 -0.028453 -0.152193 -0.023279
O1 0.04527 -0.10888 -0.03859
O2 -0.05324 -0.02393 -0.01494
O3 -0.00307 0.01848 0.00563
O4 0.01240 0.08181 0.02200
O5 -0.10895 0.13019 -0.08373
O6 0.05212 0.02455 0.01764
O7 0.07559 0.08192 0.00563
O8 0.07469 -0.01191 0.02292
O9 -0.01212 0.02145 -0.00501
O10 0.00042 0.01846 0.01562
O11 0.00022 0.01194 0.01253
O12 0.01065 -0.01335 -0.00801
O13 0.05985 0.07397 0.01221
O14 -0.00801 -0.00700 0.00972
O15 0.01360 -0.00697 -0.00331
O16 0.01329 -0.00224 0.01444
O17 0.02022 -0.00562 -0.01194
O18 0.10037 0.06488 0.00931
O19 -0.08636 -0.08024 0.03507
O20 0.06553 -0.02796 -0.02352
O21 -0.00784 -0.04335 0.00469
O22 -0.00024 -0.05285 0.01680
O23 -0.03436 -0.00852 -0.00252
O24 -0.04421 0.00973 0.02376
O25 0.11226 -0.09435 -0.07311
O26 -0.02561 -0.06197 -0.01932
O27 -0.00982 -0.02619 -0.00992
O28 0.02166 -0.02078 0.01708
O29 0.01311 0.00429 0.01298
O30 -0.00925 0.00902 -0.00561
O31 -0.01461 -0.00666 0.01734
O32 -0.00496 0.00965 -0.00983
O33 -0.01840 -0.01121 -0.00695
O34 -0.01262 0.02385 0.01338
O35 -0.06531 0.07423 -0.00573
O36 -0.00688 -0.07567 0.01065
Zn1 -0.11978 -0.16214 -0.00432
Zn2 -0.00939 0.04685 0.02443
Zn3 -0.00009 -0.04840 -0.01161
Zn4 -0.08313 0.00542 -0.00986
Zn5 0.04778 0.01769 0.06844
Zn6 0.04033 -0.01063 0.01937
Zn7 0.10150 0.12437 0.01174
Zn8 -0.07943 0.12473 -0.00522
Ce1 0.00610 -0.00064 -0.00681
Ce2 -0.00347 -0.00313 -0.01135
Ce3 -0.01217 0.00306 -0.01536
Ce4 -0.02414 -0.03069 0.03897
Ce5 0.01575 -0.01009 0.00992
Ce6 0.00871 0.00497 -0.02727
Ce7 -0.00558 0.00438 -0.00572
Ce8 0.00099 0.00586 -0.00149
Ce9 -0.00300 -0.01061 -0.01911
Ce10 -0.00351 -0.00124 -0.00061
Ce11 -0.00313 0.01454 -0.00011
Ce12 0.03996 0.03262 -0.05288
Tl1 0.02057 -0.00372 0.00689
Tl2 -0.04682 -0.02231 -0.01493
Tl3 -0.00968 -0.01433 -0.00995
Tl4 -0.01354 -0.03399 -0.01179
Tl5 0.03888 -0.00200 0.02154
Tl6 0.00615 -0.00566 0.02165
Tl7 -0.04410 -0.01500 -0.02500
Tl8 -0.03126 0.02146 0.03313

strain xy -2%
stress -0.0534 -0.0694 -0.0751 0.0564 0.0153 -1.5911
ε∞ 6.744548 6.877940 6.479593 -0.032472 -0.153760 -0.027181
O1 -0.03336 0.10443 0.03339
O2 0.05611 0.02672 0.01338
O3 0.00241 -0.02085 -0.00640
O4 -0.01649 -0.08380 -0.02282
O5 0.09400 -0.11937 0.07915
O6 -0.05415 -0.02669 -0.02000
O7 -0.08093 -0.08910 -0.00284
O8 -0.07191 0.01047 -0.02340
O9 0.01183 -0.02190 0.00445
O10 -0.00012 -0.01781 -0.01644
O11 -0.00025 -0.01327 -0.01182
O12 -0.01133 0.01343 0.00809
O13 -0.05985 -0.07316 -0.01273
O14 0.00867 0.00711 -0.00905
O15 -0.01406 0.00738 0.00399
O16 -0.01250 0.00233 -0.01461
O17 -0.02018 0.00662 0.01547
O18 -0.10454 -0.07016 -0.01667
O19 0.09816 0.09109 -0.04368
O20 -0.07177 0.02392 0.02202
O21 0.01066 0.04169 -0.00528
O22 0.00285 0.05553 -0.01276
O23 0.03151 0.01037 0.00173
O24 0.04761 -0.00751 -0.02141
O25 -0.10771 0.07757 0.06874
O26 0.02998 0.06300 0.02011
O27 0.00912 0.02646 0.01363
O28 -0.02296 0.02139 -0.01642
O29 -0.01307 -0.00352 -0.01237
O30 0.00991 -0.00925 0.01083
O31 0.01457 0.00615 -0.01586
O32 0.00480 -0.00851 0.00897
O33 0.01891 0.01050 0.01090
O34 0.01341 -0.02443 -0.01234
O35 0.06464 -0.07675 0.00376
O36 0.00493 0.08223 -0.01178
Zn1 0.13111 0.17033 0.00010
Zn2 0.00730 -0.04685 -0.02314
Zn3 -0.00103 0.04875 0.01453
Zn4 0.08393 -0.00299 0.01143
Zn5 -0.04705 -0.01898 -0.06385
Zn6 -0.04107 0.01001 -0.02193
Zn7 -0.11554 -0.13710 -0.00402
Zn8 0.07566 -0.11381 0.01112
Ce1 -0.00606 0.00043 0.00430
Ce2 0.00396 0.00342 0.01016
Ce3 0.01360 -0.00361 0.01284
Ce4 0.02440 0.03212 -0.04023
Ce5 -0.01589 0.00856 -0.00885
Ce6 -0.00537 -0.00362 0.02531
Ce7 0.00573 -0.00531 0.00269
Ce8 -0.00145 -0.00510 -0.00294
Ce9 0.00221 0.00873 0.01553
Ce10 0.00222 0.00337 -0.00096
Ce11 0.00393 -0.01543 0.00004
Ce12 -0.04281 -0.03416 0.05158
Tl1 -0.01905 0.00127 -0.00836
Tl2 0.05075 0.02964 0.01904
Tl3 0.01460 0.01734 0.01813
Tl4 0.02174 0.02895 0.01710
Tl5 -0.04563 -0.00313 -0.01678
Tl6 -0.00241 0.00131 -0.02090
Tl7 0.03929 0.02658 0.02210
Tl8 0.02398 -0.02295 -0.03391
```

For the strain xx, ε∞ xx has the slope (6.729197 − 6.768898)/0.02 = -1.9850. The slope of the inverse is −ε∞⁻¹ (slope) ε∞⁻¹. Here and for the indices, ε∞ is the unstrained one of the permittivity's run, from a mesh of 4×4×2, whose xx, yy, zz, yz, xz and xy are 6.7480, 6.8724, 6.4717, -0.0305, -0.1530, -0.0250. With the light's pairs xx, yy, zz, yz, xz and xy as rows and the strains as columns, and averaged over the symmetry, p with the atoms held is:

```
 0.043  -0.042   0.013   0.013   0.023  -0.009
-0.046   0.085   0.029   0.016   0.008   0.000
 0.010   0.021  -0.027   0.013   0.034   0.005
-0.009   0.011  -0.005   0.080   0.013  -0.002
-0.003  -0.010   0.003   0.010   0.080  -0.001
-0.012  -0.003   0.003  -0.003   0.001  -0.002
```

The strain's forces shift the atoms by the inverse of the force constants times those forces, and the Raman tensors turn the shifts into a further change of ε∞, 4π/V times their product. That adds:

```
 0.053   0.063   0.142  -0.006   0.003  -0.002
 0.108   0.041   0.152  -0.009  -0.013   0.005
 0.091   0.085   0.176  -0.013   0.003  -0.008
 0.000  -0.004   0.007  -0.028   0.007  -0.004
-0.016   0.016   0.005  -0.001  -0.035  -0.005
-0.001   0.009   0.004   0.001   0.000  -0.013
```

So the whole tensor is:

```
 0.096   0.021   0.156   0.007   0.027  -0.011
 0.062   0.126   0.182   0.006  -0.005   0.005
 0.101   0.105   0.149   0.000   0.037  -0.003
-0.009   0.007   0.002   0.052   0.019  -0.006
-0.019   0.006   0.008   0.009   0.045  -0.006
-0.013   0.006   0.007  -0.002   0.001  -0.015
```

The strain yy was repeated from a mesh of 5×5×3, which returned these values of ε∞ for its two senses:

```
6.768885 6.834911 6.464846 -0.035617 -0.148714 -0.023039
6.730276 6.914738 6.482585 -0.026149 -0.157500 -0.026141
```

Its largest entry is p₂₃ = 0.182. The tests of the frequencies move the ions' part by up to 0.0002, and the Raman tensors' error by up to 0.0329. That repeat moves its column by up to 0.0008. In quadrature, and rounded up, that is ±0.033. The cutoff and the size of the strains weren't tested.

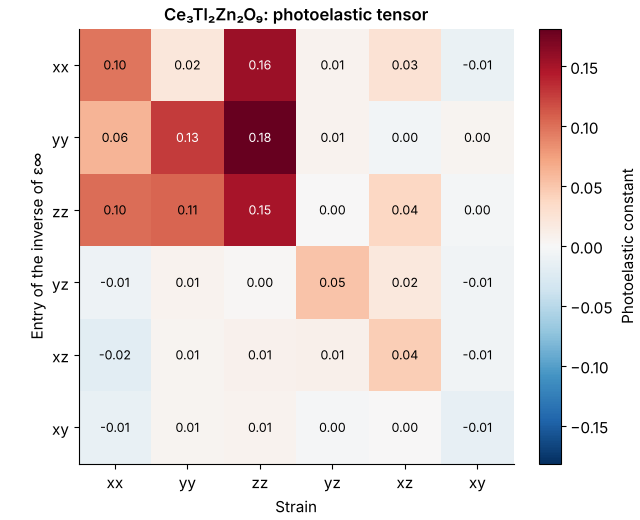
The photoelastic constants of polymorph S1 of Ce3Tl2Zn2O9, with the atoms free: the change of each entry of the inverse of ε∞ for each strain.

The same stresses and forces give the elastic constants in GPa, with the atoms free:

```
150.4  100.8   41.6   -3.0  -12.4    2.3
100.8  164.1   57.0   -5.4   -2.2    4.3
 41.6   57.0  118.9   -2.6   -9.2    2.0
 -3.0   -5.4   -2.6   28.6    2.9   -2.6
-12.4   -2.2   -9.2    2.9   21.9   -0.4
  2.3    4.3    2.0   -2.6   -0.4   67.2
```

Their inverse gives the strains for a pressure of 1 GPa as -0.4529, -0.1070, -0.6755, -0.0704, -0.5414, 0.0368%. Through p, ε∞ then changes by 0.07538, 0.07639 and 0.07408 along x, y and z, and over 2n that is 0.01451, 0.01457 and 0.01456 in the index for each GPa.

Sound bends light in proportion to n⁶p²/ρv³. The density ρ is 7601 kg/m³, and the speed v of a compression along each axis, taken as √(C/ρ) with that axis's own constant, is 4448, 4646 and 3955 m/s. With the light's polarisation as rows and the sound's direction as columns, the figures in 10⁻¹⁵ s³/kg are:

```
 4.28   0.18  15.82
 1.86   6.79  22.75
 4.12   3.95  12.80
```

That leaves out the coupling to shear waves along an axis of low symmetry.

The error bars are numerical, and rounded up. They leave out the functional's own error, which is usually the larger, and all effects of temperature.

```
Our DFT code, r²SCAN+rVV10, the stress and forces of a strained cell: 64 atoms (P1 at rest), 5×5×2 k-points, 500 eV, 47 s (median of 12 runs) on one NVIDIA GB200 GPU
Our DFT code, r²SCAN, ε∞ of a strained cell: 64 atoms (P1 at rest), 4×4×2 k-points, 500 eV, 8.1 min (median of 12 runs) on one NVIDIA GB200 GPU
Our DFT code, r²SCAN, ε∞ of a strained cell, from a finer mesh: 64 atoms (P1 at rest), 5×5×3 k-points, 500 eV, 12.1 min (median of 2 runs) on one NVIDIA GB200 GPU
```
